# The electronic structure of KGdAl8O14, state by state (part 1 of 2)

The nominal charges in KGdAl8O14 are K +1, Gd +3, Al +3 and O -2. A search with a learned interatomic potential found its low states, of which a few were chosen to stand for the rest. The states were relaxed in DFT (VASP 6.6.1, r²SCAN+rVV10, PAW, a cutoff of 600 eV, no spin-orbit coupling and no U), keeping their symmetry. They were picked by the potential's energies, as the lowest states of the close polymorphs and of some unlike ones, with samples of the orderings, so some low states are left out. The relaxations used a coarser k-mesh than the final energies and bands. Spins started parallel, so other magnetic orders weren't tried here. A structure is given by its space group, its conventional cell in Å and degrees, and one atom of each site, with its Wyckoff position and fractional coordinates. Wave vectors and meshes refer to the primitive cell that was calculated, which isn't always the one printed. An atom's neighbours are those within 1.2 times the distance of its nearest, with each distance scaled by the two atoms' covalent radii, and any within the sum of those radii.

F1-1, one ordering of polymorph F1, has 48 atoms in the cell that was calculated.
Its relaxation, from the learned potential's structure, with the volume in Å³/atom, the pressure in GPa, the largest force in eV/Å and the energy in meV/atom above the last step's:
10.930 +0.80 0.072 +0.14
10.972 -0.07 0.042 -0.01
10.974 -0.09 0.060 +0.02
10.969 0.00 0.103 0.00
The relaxation didn't finish. Its last structure:
P21/m; a 4.847, b 12.953, c 8.390, α 90.0, β 90.1, γ 90.0
K 2e 0.491 0.250 0.835
Gd 2e 0.006 0.250 0.323
Al 4f 0.999 0.118 0.005
Al 4f 0.492 0.003 0.166
Al 4f 0.503 0.117 0.493
Al 4f 0.006 0.008 0.668
O 2e 0.023 0.250 0.047
O 4f 0.832 0.083 0.828
O 4f 0.659 0.576 0.005
O 4f 0.658 0.576 0.332
O 2e 0.487 0.250 0.460
O 4f 0.305 0.082 0.324
O 4f 0.140 0.589 0.504
O 4f 0.179 0.587 0.816
K has 9 O at 2.72–3.14 Å; Gd has 9 O at 2.32–2.77 Å; Al has 4 or 6 O at 1.74–1.97 Å.
By those neighbours, the K polyhedra share corners with one another and form chains; the Gd polyhedra share corners with one another and form chains; the Al polyhedra share corners and edges with one another and form a three-dimensional network. All the bonds between cations and anions together form a three-dimensional network.

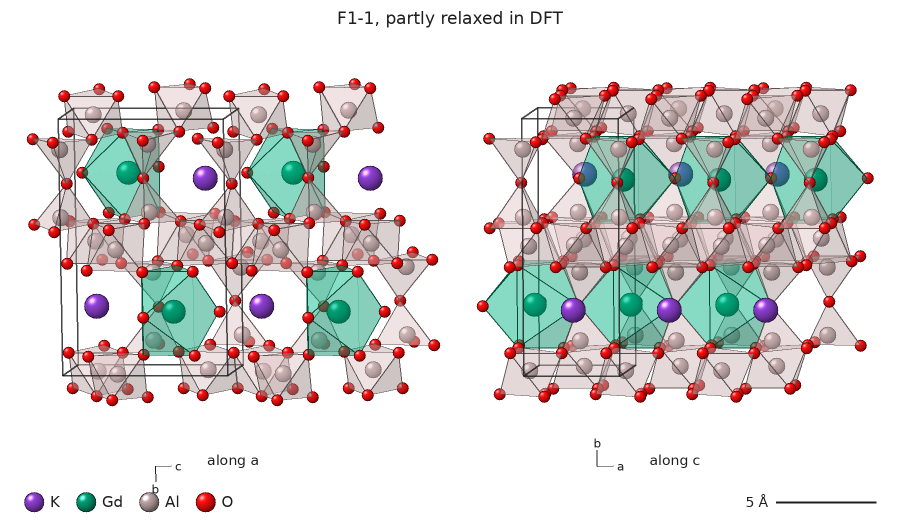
F1-1, partly relaxed in DFT, seen along a (left) and along c (right), with its conventional cell outlined. Polyhedra are drawn round Gd and Al, and the bonds of K are left out.

F1-SQS, a special quasirandom structure of polymorph F1, has 48 atoms in the cell that was calculated.
Its relaxation, from the learned potential's structure, with the volume in Å³/atom, the pressure in GPa, the largest force in eV/Å and the energy in meV/atom above the last step's:
10.930 +0.66 0.310 +0.82
10.971 +0.03 0.056 0.00
10.972 -0.03 0.092 +0.04
10.972 -0.04 0.061 0.00
10.971 -0.02 0.112 0.00
The relaxation didn't finish. Its last structure:
P21/m; a 4.846, b 12.950, c 8.390, α 90.0, β 90.1, γ 90.0
K 2e 0.990 0.250 0.334
Gd 2e 0.506 0.250 0.823
Al 4f 0.003 0.117 0.993
Al 4f 0.507 0.008 0.168
Al 4f 0.499 0.118 0.505
Al 4f 0.992 0.003 0.666
O 2e 0.988 0.250 0.960
O 4f 0.805 0.082 0.824
O 4f 0.640 0.589 0.004
O 4f 0.679 0.587 0.316
O 2e 0.523 0.250 0.547
O 4f 0.332 0.083 0.328
O 4f 0.159 0.576 0.505
O 4f 0.158 0.576 0.832
K has 9 O at 2.72–3.14 Å; Gd has 9 O at 2.32–2.76 Å; Al has 4 or 6 O at 1.74–1.97 Å.
By those neighbours, the K polyhedra share corners with one another and form chains; the Gd polyhedra share corners with one another and form chains; the Al polyhedra share corners and edges with one another and form a three-dimensional network. All the bonds between cations and anions together form a three-dimensional network.

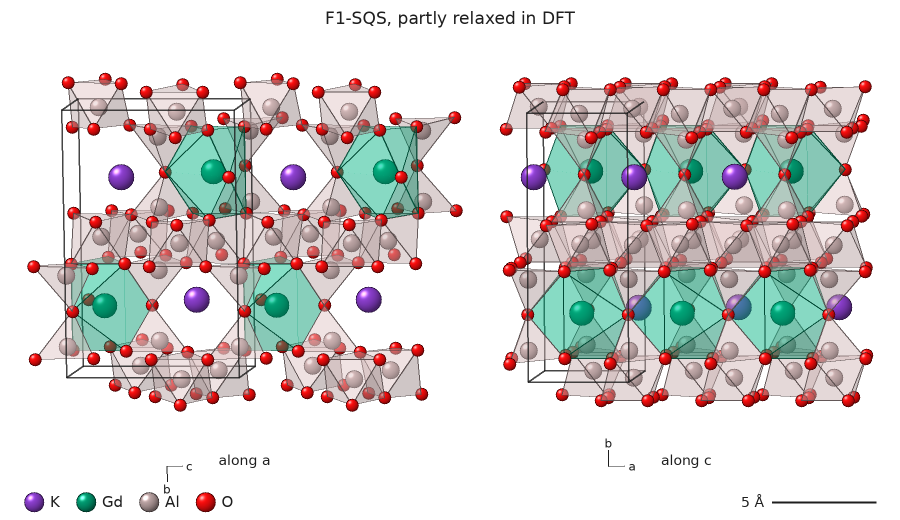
F1-SQS, partly relaxed in DFT, seen along a (left) and along c (right), with its conventional cell outlined. Polyhedra are drawn round Gd and Al, and the bonds of K are left out.

F2-1, one ordering of polymorph F2, has 48 atoms in the cell that was calculated.
Its relaxation, from the learned potential's structure, with the volume in Å³/atom, the pressure in GPa, the largest force in eV/Å and the energy in meV/atom above the last step's:
10.951 +0.78 0.078 +0.13
10.990 +0.01 0.060 -0.02
11.004 -0.25 0.072 +0.02
10.992 -0.05 0.069 0.00
The relaxation didn't finish. Its last structure:
C2; a 26.442, b 8.387, c 4.837, α 90.0, β 100.4, γ 90.0
K 4c 0.625 0.843 0.626
Gd 4c 0.625 0.330 0.111
Al 4c 0.691 0.010 0.184
Al 4c 0.941 0.007 0.442
Al 4c 0.809 0.000 0.303
Al 4c 0.751 0.171 0.760
Al 2a 0.000 0.841 0.000
Al 4c 0.750 0.837 0.741
Al 2a 0.000 0.178 0.000
Al 4c 0.940 0.508 0.941
Al 2b 0.000 0.341 0.500
Al 2b 0.000 0.672 0.500
O 4c 0.624 0.472 0.656
O 4c 0.713 0.002 0.862
O 4c 0.960 0.833 0.279
O 4c 0.957 0.689 0.786
O 4c 0.712 0.837 0.373
O 4c 0.710 0.678 0.874
O 4c 0.955 0.002 0.814
O 4c 0.796 0.001 0.648
O 4c 0.791 0.683 0.609
O 4c 0.794 0.824 0.098
O 4c 0.626 0.051 0.101
O 4c 0.958 0.334 0.785
O 4c 0.961 0.178 0.289
O 4c 0.962 0.508 0.305
K has 9 O at 2.69–3.12 Å; Gd has 8 O at 2.35–2.69 Å; Al has 4 or 6 O at 1.74–2.00 Å.
By those neighbours, the K polyhedra share corners with one another and form chains; no two Gd share an anion; the Al polyhedra share corners and edges with one another and form a three-dimensional network. All the bonds between cations and anions together form a three-dimensional network.

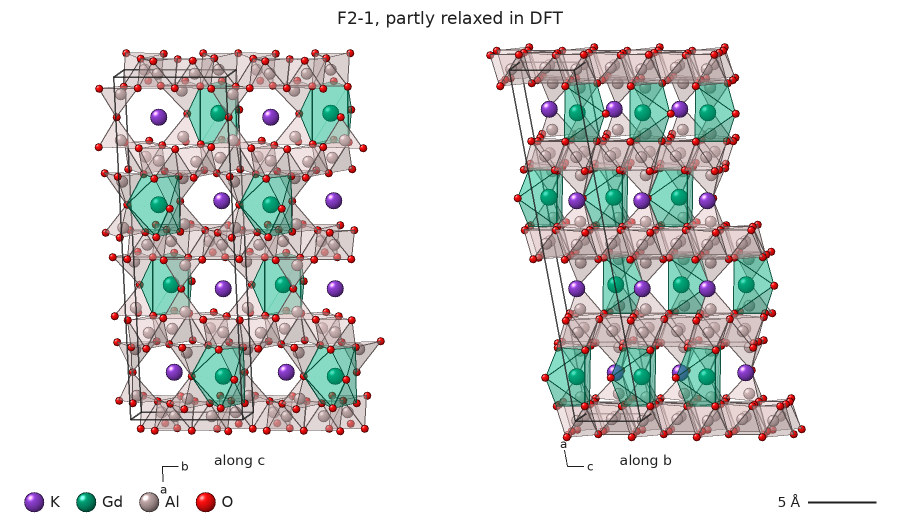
F2-1, partly relaxed in DFT, seen along c (left) and along b (right), with its conventional cell outlined. Polyhedra are drawn round Gd and Al, and the bonds of K are left out.

F2-2, an ordering of polymorph F2, has 48 atoms in the cell that was calculated.
Its relaxation, from the learned potential's structure, with the volume in Å³/atom, the pressure in GPa, the largest force in eV/Å and the energy in meV/atom above the last step's:
10.958 +0.81 0.120 +0.21
10.998 0.00 0.035 0.00
Relaxed:
Cm; a 9.692, b 25.963, c 4.845, α 90.0, β 120.0, γ 90.0
K 4b 0.286 0.750 0.160
Gd 2a 0.786 0.500 0.145
Gd 2a 0.286 0.500 0.173
Al 4b 0.619 0.683 0.494
Al 4b 0.619 0.433 0.494
Al 4b 0.452 0.619 0.826
Al 4b 0.786 0.378 0.160
Al 4b 0.119 0.684 0.493
Al 4b 0.119 0.433 0.492
Al 4b 0.953 0.620 0.827
Al 4b 0.286 0.378 0.159
O 4b 0.119 0.750 0.493
O 2a 0.618 0.500 0.517
O 4b 0.619 0.657 0.830
O 4b 0.799 0.424 0.859
O 4b 0.937 0.424 0.483
O 4b 0.788 0.657 0.494
O 4b 0.950 0.658 0.155
O 4b 0.624 0.425 0.136
O 2a 0.120 0.500 0.473
O 4b 0.119 0.658 0.829
O 4b 0.297 0.424 0.860
O 4b 0.435 0.424 0.483
O 4b 0.288 0.658 0.495
O 4b 0.451 0.657 0.155
O 4b 0.124 0.423 0.135
K has 9 O at 2.80–2.91 Å; Gd has 8 or 9 O at 2.45–2.94 Å (uncounted ones from 2.97); Al has 4 or 6 O at 1.72–1.96 Å.
By those neighbours, the K polyhedra share corners with one another and form sheets; the Gd polyhedra share corners with one another and form sheets; the Al polyhedra share corners and edges with one another and form a three-dimensional network. All the bonds between cations and anions together form a three-dimensional network.

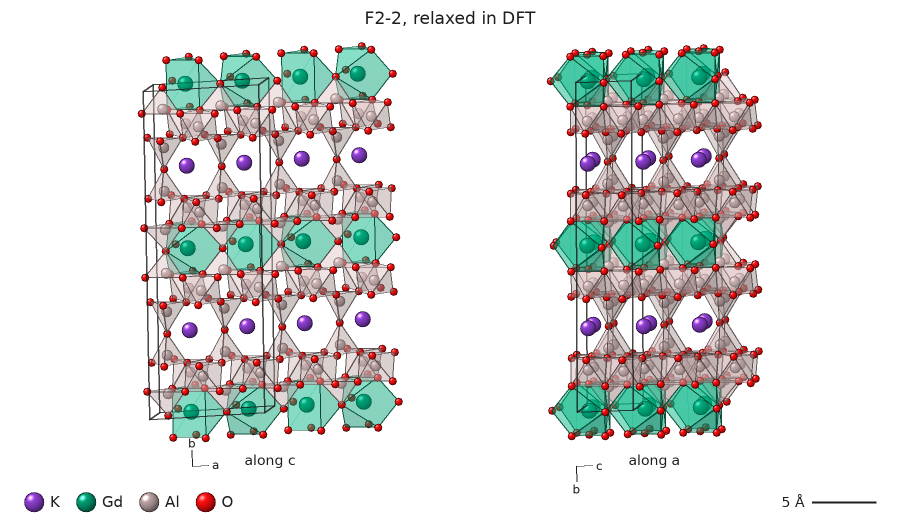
F2-2, relaxed in DFT, seen along c (left) and along a (right), with its conventional cell outlined. Polyhedra are drawn round Gd and Al, and the bonds of K are left out.

F3-1, one ordering of polymorph F3, has 48 atoms in the cell that was calculated.
Its relaxation, from the learned potential's structure, with the volume in Å³/atom, the pressure in GPa, the largest force in eV/Å and the energy in meV/atom above the last step's:
11.158 +0.72 0.106 +0.18
11.194 -0.01 0.060 0.00
11.193 -0.05 0.073 +0.01
11.192 0.00 0.053 0.00
The relaxation didn't finish. Its last structure:
Cm; a 9.776, b 26.114, c 4.834, α 90.0, β 119.5, γ 90.0
K 4b 0.247 0.749 0.004
Gd 2a 0.612 0.000 0.363
Gd 2a 0.213 0.000 0.968
Al 4b 0.914 0.682 0.663
Al 4b 0.413 0.937 0.631
Al 4b 0.093 0.627 0.354
Al 4b 0.237 0.876 0.995
Al 4b 0.416 0.686 0.678
Al 4b 0.913 0.933 0.664
Al 4b 0.577 0.622 0.329
Al 4b 0.751 0.880 0.004
O 4b 0.415 0.752 0.664
O 2a 0.415 0.000 0.499
O 4b 0.080 0.656 0.000
O 4b 0.595 0.921 0.653
O 4b 0.411 0.943 0.991
O 4b 0.913 0.656 0.317
O 4b 0.244 0.664 0.678
O 4b 0.732 0.921 0.315
O 2a 0.910 0.000 0.674
O 4b 0.588 0.663 0.017
O 4b 0.093 0.922 0.675
O 4b 0.914 0.916 0.014
O 4b 0.413 0.658 0.341
O 4b 0.750 0.655 0.671
O 4b 0.232 0.922 0.290
K has 9 O at 2.72–2.99 Å; Gd has 8 O at 2.32–2.58 Å; Al has 4 to 6 O at 1.72–1.97 Å.
By those neighbours, the K polyhedra share corners with one another and form sheets; the Gd polyhedra share corners and faces with one another and form chains; the Al polyhedra share corners and edges with one another and form a three-dimensional network. All the bonds between cations and anions together form a three-dimensional network.

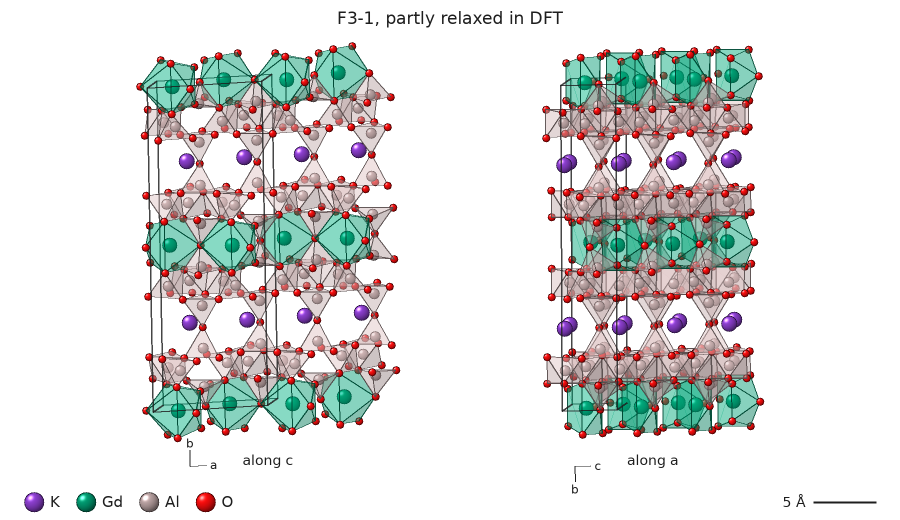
F3-1, partly relaxed in DFT, seen along c (left) and along a (right), with its conventional cell outlined. Polyhedra are drawn round Gd and Al, and the bonds of K are left out.

Volume 11.19 Å³/atom. Energy +12.3 meV/atom above DFT's lowest, where the learned potential had +11.5 above its own lowest of these.
On the final k-mesh, 3×2×1, the largest force is 0.009 eV/Å.
The gap is 3.85 eV, and the smallest direct one 3.89 eV.
The valence top lies at k = (0.333, 0.500, 0.000) in the calculated cell's axes in the up spin, and is 98% O p. Its inverse masses along x, y and z are 0.08, -0.36 and -0.04 per electron mass.
The conduction bottom lies at k = (0.000, 0.000, 0.000) in the calculated cell's axes in the down spin, and is 99% Gd f. Its inverse masses along x, y and z are 0.05, 0.02 and 0.05 per electron mass.
The net moment's size is 14.00 μB for the 48 atoms, with Gd 6.43 in the atoms' spheres.
The relaxation and the bands in r²SCAN+rVV10 took 1774 s on 60 CPU cores (AMD EPYC).
The density of states per eV and atom, smeared by 0.1 eV, against the energy in eV from the valence top. An orbital's share counts only what lies in the atoms' spheres. Energies with no states are left out. Columns: total, O p, K d, Gd d, Gd f, up, down.
-6.6: 0.02 0.01 0.00 0.00 0.00 0.01 0.01
-6.4: 0.10 0.05 0.00 0.00 0.00 0.05 0.05
-6.2: 0.18 0.09 0.00 0.00 0.00 0.10 0.09
-6.0: 0.27 0.14 0.00 0.00 0.00 0.13 0.14
-5.8: 0.29 0.15 0.00 0.00 0.00 0.15 0.14
-5.6: 0.40 0.21 0.00 0.00 0.00 0.20 0.20
-5.4: 0.44 0.23 0.00 0.00 0.00 0.22 0.22
-5.2: 0.44 0.23 0.00 0.00 0.00 0.22 0.21
-5.0: 0.35 0.19 0.00 0.00 0.00 0.17 0.19
-4.8: 0.15 0.08 0.00 0.00 0.00 0.08 0.07
-4.6: 0.35 0.19 0.00 0.00 0.00 0.20 0.15
-4.4: 0.60 0.33 0.00 0.00 0.01 0.31 0.29
-4.2: 0.71 0.39 0.00 0.00 0.01 0.35 0.36
-4.0: 0.52 0.29 0.00 0.00 0.01 0.26 0.27
-3.8: 0.44 0.24 0.00 0.00 0.02 0.24 0.20
-3.6: 0.52 0.28 0.00 0.00 0.04 0.28 0.24
-3.4: 0.58 0.23 0.00 0.00 0.20 0.39 0.19
-3.2: 1.15 0.31 0.00 0.00 0.64 0.93 0.22
-3.0: 0.90 0.36 0.00 0.00 0.31 0.59 0.30
-2.8: 0.60 0.34 0.00 0.00 0.07 0.33 0.27
-2.6: 0.70 0.43 0.00 0.00 0.03 0.35 0.35
-2.4: 0.67 0.43 0.00 0.00 0.02 0.35 0.32
-2.2: 0.72 0.48 0.00 0.00 0.01 0.36 0.36
-2.0: 0.83 0.56 0.00 0.00 0.01 0.40 0.42
-1.8: 0.99 0.68 0.00 0.00 0.01 0.48 0.51
-1.6: 0.78 0.55 0.00 0.00 0.01 0.41 0.38
-1.4: 0.81 0.57 0.00 0.00 0.01 0.41 0.39
-1.2: 0.77 0.54 0.00 0.00 0.01 0.38 0.39
-1.0: 0.88 0.63 0.00 0.00 0.01 0.44 0.44
-0.8: 0.71 0.52 0.00 0.00 0.00 0.36 0.35
-0.6: 0.68 0.50 0.00 0.00 0.00 0.34 0.34
-0.4: 0.73 0.55 0.00 0.00 0.00 0.37 0.36
-0.2: 0.37 0.28 0.00 0.00 0.00 0.19 0.18
0.0: 0.29 0.22 0.00 0.00 0.00 0.14 0.14
0.2: 0.01 0.01 0.00 0.00 0.00 0.01 0.01
3.8: 0.25 0.00 0.00 0.00 0.24 0.00 0.25
4.0: 0.85 0.01 0.00 0.00 0.81 0.00 0.85
4.2: 0.35 0.00 0.00 0.00 0.33 0.01 0.34
4.4: 0.03 0.00 0.00 0.00 0.01 0.02 0.01
4.6: 0.03 0.00 0.00 0.01 0.00 0.02 0.00
4.8: 0.03 0.00 0.00 0.01 0.00 0.02 0.01
5.0: 0.06 0.00 0.00 0.02 0.00 0.05 0.01
5.2: 0.10 0.01 0.00 0.03 0.00 0.09 0.02
5.4: 0.03 0.00 0.00 0.01 0.00 0.01 0.02
5.6: 0.03 0.00 0.00 0.00 0.00 0.01 0.01
5.8: 0.10 0.01 0.00 0.02 0.00 0.01 0.10
6.0: 0.08 0.01 0.00 0.02 0.00 0.03 0.05
6.2: 0.06 0.01 0.00 0.02 0.00 0.06 0.00
6.4: 0.10 0.01 0.00 0.03 0.00 0.09 0.01
6.6: 0.16 0.01 0.00 0.04 0.00 0.11 0.05
6.8: 0.13 0.01 0.00 0.03 0.00 0.09 0.04
7.0: 0.24 0.02 0.00 0.06 0.00 0.13 0.11
7.2: 0.21 0.02 0.00 0.05 0.00 0.10 0.11
7.4: 0.36 0.04 0.01 0.09 0.00 0.22 0.15
7.6: 0.29 0.03 0.01 0.07 0.00 0.20 0.09
7.8: 0.19 0.02 0.00 0.04 0.00 0.07 0.12
8.0: 0.14 0.02 0.00 0.03 0.00 0.03 0.11
8.2: 0.22 0.03 0.00 0.04 0.00 0.08 0.14
8.4: 0.33 0.04 0.01 0.08 0.00 0.12 0.22
8.6: 0.30 0.03 0.02 0.05 0.00 0.12 0.18
8.8: 0.31 0.03 0.03 0.02 0.00 0.16 0.14
9.0: 0.31 0.04 0.03 0.02 0.00 0.16 0.15
9.2: 0.35 0.05 0.03 0.02 0.00 0.17 0.18
9.4: 0.40 0.05 0.04 0.03 0.00 0.18 0.22
9.6: 0.30 0.04 0.03 0.02 0.00 0.13 0.16
9.8: 0.39 0.05 0.05 0.01 0.00 0.20 0.19
10.0: 0.30 0.03 0.04 0.01 0.00 0.14 0.16
10.2: 0.38 0.05 0.04 0.01 0.00 0.18 0.20
10.4: 0.44 0.06 0.06 0.01 0.00 0.23 0.21
10.6: 0.39 0.05 0.06 0.01 0.00 0.18 0.21
10.8: 0.33 0.04 0.04 0.01 0.00 0.18 0.15
11.0: 0.25 0.03 0.03 0.01 0.00 0.14 0.10
11.2: 0.37 0.04 0.04 0.01 0.00 0.17 0.20
11.4: 0.34 0.04 0.05 0.01 0.00 0.16 0.18
11.6: 0.37 0.04 0.07 0.01 0.00 0.19 0.19
11.8: 0.42 0.04 0.07 0.01 0.00 0.22 0.20
12.0: 0.37 0.04 0.04 0.01 0.00 0.18 0.19
12.2: 0.41 0.05 0.04 0.01 0.00 0.21 0.20
12.4: 0.44 0.06 0.04 0.01 0.00 0.21 0.23

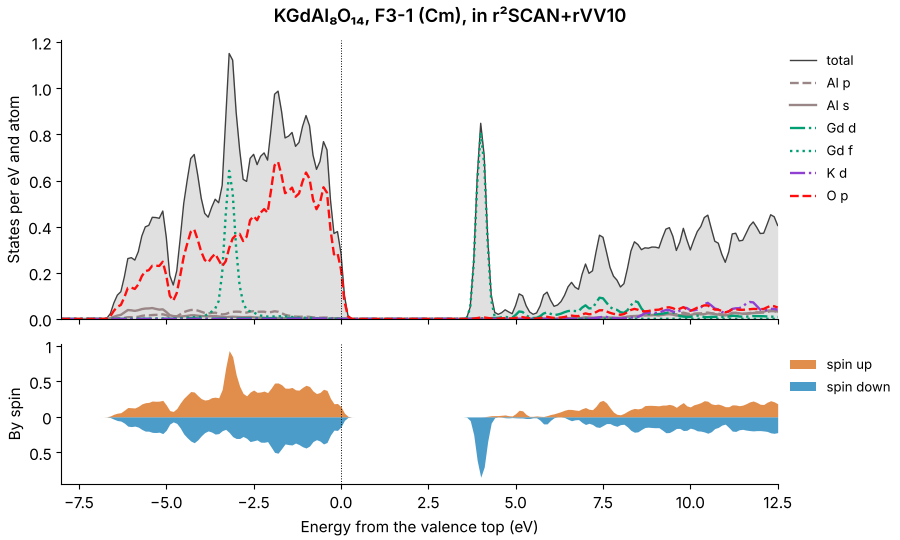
Density of states of F3-1, smeared by 0.1 eV. The gap on the k-mesh is 3.85 eV. The valence top has most weight on O p, and the conduction bottom on Gd f. No bands along a path were calculated for this cell of 48 atoms.
